# Bound pairs of defects: KSe5Br3N4O3, polymorph S44

The nominal charges in KSe5Br3N4O3 are K +1, Se +4, Br -1, N -3 and O -2.

Defects of opposite charge attract, and two antisites that undo each other can sit side by side. So the cheapest neutral exchanges or pairs of vacancies were put in one cell and relaxed, the first on its chosen site and the second on the nearest site of its kind. A vacancy near its own interstitial wasn't tried. Such a pair may heal, but where it doesn't it can be much cheaper than the two apart. Such a cell is neutral, but its dipole still meets its images. That is taken away as for two point charges, of the size that the two have when apart, in the static permittivity, and half of it joins the error bar, taken at their nominal charges if those are larger.

The supercell of 64 atoms, the settings of VASP's r²SCAN+rVV10, the formation energy and the crystal's chemical potentials are those of the native point defects. There the perfect cell's energy was −702.0605 eV, and HSE06's band edges gave E_v = −0.843 eV and a gap of 2.09 eV.

## The Br vacancy with the K vacancy

The two sites are 3.29 Å apart in the perfect crystal. VASP printed this energy after each step of the relaxation, in eV, and then these last iterations.

```
   1 F= -.67707744E+03 E0= -.67707546E+03  d E =-.395226E-02
   1 F= -.67685129E+03 E0= -.67685129E+03  d E =-.676851E+03
   2 F= -.67732516E+03 E0= -.67732361E+03  d E =-.677325E+03
   3 F= -.67768444E+03 E0= -.67768444E+03  d E =-.677684E+03
   4 F= -.67735486E+03 E0= -.67735486E+03  d E =-.677355E+03
   5 F= -.67767853E+03 E0= -.67767853E+03  d E =-.677679E+03
   6 F= -.67760357E+03 E0= -.67760357E+03  d E =-.677604E+03
   7 F= -.67775758E+03 E0= -.67775758E+03  d E =-.677758E+03
   8 F= -.67749218E+03 E0= -.67749218E+03  d E =-.677492E+03
   9 F= -.67779766E+03 E0= -.67779766E+03  d E =-.677798E+03
  10 F= -.67771758E+03 E0= -.67771758E+03  d E =-.677718E+03
  11 F= -.67783340E+03 E0= -.67783340E+03  d E =-.677833E+03
  12 F= -.67777074E+03 E0= -.67777074E+03  d E =-.677771E+03
  13 F= -.67785303E+03 E0= -.67785303E+03  d E =-.677853E+03
  14 F= -.67784453E+03 E0= -.67784453E+03  d E =-.677845E+03
  15 F= -.67783352E+03 E0= -.67783352E+03  d E =-.677834E+03
  16 F= -.67781098E+03 E0= -.67781098E+03  d E =-.677811E+03
  17 F= -.67786395E+03 E0= -.67786395E+03  d E =-.677864E+03
  18 F= -.67781269E+03 E0= -.67781269E+03  d E =-.677813E+03
  19 F= -.67787766E+03 E0= -.67787766E+03  d E =-.677878E+03
  20 F= -.67788099E+03 E0= -.67788099E+03  d E =-.677881E+03
  21 F= -.67787675E+03 E0= -.67787675E+03  d E =-.677877E+03
  22 F= -.67787939E+03 E0= -.67787939E+03  d E =-.677879E+03
  23 F= -.67787132E+03 E0= -.67787132E+03  d E =-.677871E+03
  24 F= -.67788311E+03 E0= -.67788311E+03  d E =-.677883E+03
  25 F= -.67786981E+03 E0= -.67786981E+03  d E =-.677870E+03
  26 F= -.67788186E+03 E0= -.67788186E+03  d E =-.677882E+03
   1 F= -.67788185E+03 E0= -.67788185E+03  d E =-.603678E-14

       N       E                     dE             d eps       ncg     rms          rms(c)
DAV:   1    -0.677881854275E+03   -0.67788E+03   -0.63426E-05   224   0.379E-02    0.129E-02
DAV:   2    -0.677881851933E+03    0.23425E-05   -0.35700E-05   224   0.195E-02    0.802E-03
DAV:   3    -0.677881850161E+03    0.17719E-05   -0.97891E-06   224   0.116E-02    0.488E-03
DAV:   4    -0.677881849450E+03    0.71117E-06   -0.40329E-06   224   0.623E-03
   1 F= -.67788185E+03 E0= -.67788185E+03  d E =-.603678E-14

  free  energy   TOTEN  =      -677.88184945 eV
  energy  without entropy=     -677.88184945  energy(sigma->0) =     -677.88184945
```

With the other k-point the same atoms gave this.

```
   1 F= -.67792143E+03 E0= -.67792143E+03  d E =-.249918E-24
```

Among the native defects, the two relaxed states gave these values.

| State | E_defect − E_perfect (eV) | Far atoms' constant (V) | E_corr (eV) | E_f against the pure elements, at E_F = 0 (eV) |
|---|---|---|---|---|
| Br vacancy at +1 | 14.534 | 0.223 | 0.095 | 0.72 |
| K vacancy at −1 | 9.786 | −0.001 | 0.317 | 5.24 |

The pair's cell lies −677.8818 − (−702.0605) = 24.179 eV from the perfect one, and its largest force ended at 0.242 eV/Å. The relaxation and the second sampling of k took 62 min of wall time on 16 CPU cores. Far apart the two are cheapest at charges +1 and −1, where they cost (14.534) + (0.095) + (9.786) + (0.317) = 24.732 eV, counting each one's difference and its correction. Two such point charges attract by 0.810 eV among their images and by 0.793 eV alone, so +0.016 eV is added to the pair's cell. Their binding energy is 24.732 − (24.195) = 0.54 ± 0.23 eV, where a positive value means that they attract. The error bar covers the k-points, the corrections and the three relaxations, and leaves out strain between images and the functional. With the removed atoms returned to their reservoirs, the pair costs 1.61 eV when K-rich and 1.37 eV when K-poor.

At the undoped crystal's Fermi level at 600 K a lone defect can take another charge. In their lowest charges there, the two cost 1.71 eV when K-rich and 1.59 eV when K-poor, so against those the neutral pair is bound by 0.10 and 0.22 eV. A charged pair wasn't tried, and could bind more.

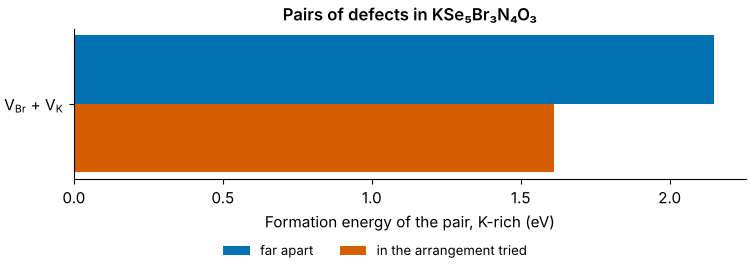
Each neutral pair's formation energy with its two defects far apart, and with the second on the nearest site of its kind to the first one's chosen site, which needn't be the closest pair in the crystal. The difference is their binding energy. A subscript is the site. The condition matters only to a pair of vacancies.

One arrangement of each pair was tried: the first defect on its chosen site, and the second on the nearest to that, which needn't be its own best. Another may bind more strongly.
